# X-ray absorption at the K edges: SrNb5Pt3, polymorph F1

SrNb5Pt3 is treated as an alloy, with no charges.

At a K edge an X-ray lifts a 1s electron into the empty states that have p character at the same atom. The edge's place follows the atom's charge, and its shape the neighbours' arrangement, so it is a fingerprint of the site that needs no long-range order. An electron-loss spectrum at small angles has the same shape.

The hole pulls those states down, so it is put in. For each absorbing site a supercell is converged in r²SCAN at a cutoff of 450 eV, with the atoms held and one electron taken from that atom's 1s shell. With that density held, many more bands are found on a mesh at least as fine, and VASP sums the dipole transitions into the imaginary permittivity ε₂. It prints that multiplied by the factor CH_AMPLIFICATION, and the cross-section is σ = ωε₂V/c, with V the supercell's volume.

A transition's energy is the cost of making the hole, plus the empty level's own energy, which in a metal is counted from the Fermi level. That holds a constant of the absorber's PAW file, so only differences between crystals have meaning. The absorbing atom can have a fuller PAW file than the others, with its hole or without, so one supercell's energy and count of electrons can differ from one absorbing element to the next. The holes are made on sites that are picked to differ in the ground state's core levels and in neighbours, and each stands for the sites that are most like it in both. Quadrupole transitions, spin–orbit coupling, vibrations, multiplets and the hole's lifetime are left out.

Ordering of polymorph F1: F1-1, P1, 36 atoms, standing for orderings with 100% of the polymorph's weight at 300 K. Taken as metals: SrNb5Pt3, Nb3Pt, NbPt, Sr3Pt2.

For reference, Nb3Pt, NbPt and Sr3Pt2 are relaxed in the same way and put through the same calculation. They made up the lowest mixture of competing phases at 0 K in the learned potential of the structure search. DFT may favour another mixture, so a sample that split could hold other phases, with other spectra.

## SrNb5Pt3, polymorph F1, ordering F1-1

Within 0.02 Å its space group is P1, and its cell of 36 atoms has these vectors in Å, which fix x, y and z: a₁ = (6.4308, 0.0000, 0.0005); a₂ = (0.0001, 6.6876, -0.0001); a₃ = (1.6071, 1.6721, 15.6036). Each atom's number in VASP's tables for this cell (a supercell has its own), its site and its fractional coordinates are:

```
  1 Sr1   0.77431 0.27682 0.89049
  2 Sr2   0.27877 0.27728 0.89030
  3 Sr3   0.77686 0.77720 0.89031
  4 Sr4   0.27626 0.77666 0.89002
  5 Nb1   0.12037 0.11442 0.54178
  6 Nb2   0.83692 0.33616 0.64738
  7 Nb3   0.21912 0.21621 0.13454
  8 Nb4   0.93987 0.44152 0.23607
  9 Nb5   0.17811 0.16720 0.32972
 10 Nb6   0.60672 0.11441 0.54183
 11 Nb7   0.33596 0.33888 0.65270
 12 Nb8   0.71184 0.21605 0.13430
 13 Nb9   0.65477 0.16719 0.32968
 14 Nb10  0.38903 0.38923 0.43995
 15 Nb11  0.11200 0.61517 0.53694
 16 Nb12  0.83749 0.83956 0.64659
 17 Nb13  0.20988 0.71795 0.12634
 18 Nb14  0.93989 0.93981 0.23604
 19 Nb15  0.15063 0.66478 0.33970
 20 Nb16  0.61761 0.61527 0.53698
 21 Nb17  0.33576 0.83425 0.65202
 22 Nb18  0.72486 0.71822 0.12620
 23 Nb19  0.67748 0.66481 0.33968
 24 Nb20  0.38900 0.89011 0.43988
 25 Pt1   0.06232 0.06438 0.73872
 26 Pt2   0.98938 0.47516 0.03900
 27 Pt3   0.88889 0.35894 0.44020
 28 Pt4   0.56624 0.06317 0.73890
 29 Pt5   0.48860 0.49193 0.04105
 30 Pt6   0.43987 0.47702 0.23654
 31 Pt7   0.05700 0.56573 0.73784
 32 Pt8   0.99007 0.00445 0.03907
 33 Pt9   0.88894 0.92048 0.44021
 34 Pt10  0.57177 0.56696 0.73799
 35 Pt11  0.48821 0.98693 0.04118
 36 Pt12  0.43977 0.90417 0.23650
```

| Site | Atoms in the cell | Neighbours (within 1.2 times either atom's nearest, as they are or scaled by covalent radii, with no atom but hydrogen between; a cation among anions lists only those) |
| --- | --- | --- |
| Sr1 | 1 | 4 Sr at 3.19–3.35 Å; 8 Pt at 3.24–3.32 Å; 2 Nb at 3.79–3.80 Å |
| Sr2 | 1 | 4 Sr at 3.19–3.35 Å; 8 Pt at 3.24–3.35 Å; 2 Nb at 3.71–3.81 Å |
| Sr3 | 1 | 4 Sr at 3.21–3.35 Å; 8 Pt at 3.29–3.33 Å; 2 Nb at 3.68–3.80 Å |
| Sr4 | 1 | 4 Sr at 3.21–3.35 Å; 8 Pt at 3.30–3.34 Å; 2 Nb at 3.69–3.71 Å |
| Nb1 | 1 | 2 Pt at 2.72 Å; 9 Nb at 2.78–3.31 Å; 1 Pt at 3.07 Å |
| Nb2 | 1 | 4 Pt at 2.70–2.72 Å; 8 Nb at 2.86–3.37 Å; 1 Pt at 3.24 Å; 1 Sr at 3.79 Å |
| Nb3 | 1 | 6 Pt at 2.71–2.95 Å; 7 Nb at 2.83–3.35 Å; 1 Sr at 3.81 Å |
| Nb4 | 1 | 8 Nb at 2.78–2.85 Å; 4 Pt at 3.08–3.22 Å |
| Nb5 | 1 | 7 Nb at 2.79–3.31 Å; 4 Pt at 2.82–2.85 Å |
| Nb6 | 1 | 2 Pt at 2.72 Å; 9 Nb at 2.78–3.31 Å; 1 Pt at 3.08 Å |
| Nb7 | 1 | 4 Pt at 2.70–2.71 Å; 9 Nb at 2.88–3.38 Å; 1 Sr at 3.71 Å |
| Nb8 | 1 | 6 Pt at 2.71–2.95 Å; 7 Nb at 2.83–3.35 Å; 1 Sr at 3.80 Å |
| Nb9 | 1 | 7 Nb at 2.79–3.31 Å; 4 Pt at 2.82–2.85 Å |
| Nb10 | 1 | 8 Nb at 2.78–2.85 Å; 3 Pt at 3.18–3.22 Å; 2 Nb at 3.32–3.34 Å |
| Nb11 | 1 | 9 Nb at 2.78–3.25 Å; 3 Pt at 2.89–3.13 Å |
| Nb12 | 1 | 4 Pt at 2.69–2.71 Å; 8 Nb at 2.86–3.37 Å; 1 Pt at 3.23 Å; 1 Sr at 3.80 Å |
| Nb13 | 1 | 6 Pt at 2.69–2.78 Å; 7 Nb at 2.85–3.35 Å; 1 Sr at 3.69 Å |
| Nb14 | 1 | 8 Nb at 2.78–2.85 Å; 4 Pt at 3.08–3.22 Å |
| Nb15 | 1 | 4 Pt at 2.74–2.88 Å; 7 Nb at 2.78–3.33 Å |
| Nb16 | 1 | 9 Nb at 2.78–3.25 Å; 3 Pt at 2.89–3.14 Å |
| Nb17 | 1 | 4 Pt at 2.69–2.70 Å; 9 Nb at 2.87–3.38 Å; 1 Sr at 3.71 Å |
| Nb18 | 1 | 6 Pt at 2.69–2.78 Å; 7 Nb at 2.85–3.35 Å; 1 Sr at 3.68 Å |
| Nb19 | 1 | 4 Pt at 2.74–2.88 Å; 7 Nb at 2.78–3.33 Å |
| Nb20 | 1 | 8 Nb at 2.78–2.85 Å; 3 Pt at 3.18–3.22 Å; 2 Nb at 3.31–3.34 Å |
| Pt1 | 1 | 4 Nb at 2.70–2.71 Å; 1 Nb at 3.07 Å; 1 Pt at 3.19 Å; 4 Sr at 3.30–3.33 Å |
| Pt2 | 1 | 4 Nb at 2.71–2.72 Å; 1 Nb at 3.08 Å; 3 Pt at 3.15–3.22 Å; 4 Sr at 3.24–3.33 Å |
| Pt3 | 1 | 12 Nb at 2.72–3.24 Å; 1 Pt at 2.93 Å |
| Pt4 | 1 | 4 Nb at 2.70–2.72 Å; 1 Nb at 3.08 Å; 1 Pt at 3.19 Å; 4 Sr at 3.30–3.32 Å |
| Pt5 | 1 | 4 Nb at 2.69–2.74 Å; 3 Pt at 3.06–3.22 Å; 4 Sr at 3.30–3.30 Å |
| Pt6 | 1 | 11 Nb at 2.74–3.22 Å; 2 Pt at 2.86–3.06 Å |
| Pt7 | 1 | 4 Nb at 2.69 Å; 1 Pt at 3.12 Å; 1 Nb at 3.13 Å; 4 Sr at 3.30–3.35 Å |
| Pt8 | 1 | 5 Nb at 2.71–3.08 Å; 3 Pt at 3.15–3.23 Å; 4 Sr at 3.24–3.33 Å |
| Pt9 | 1 | 12 Nb at 2.72–3.23 Å; 1 Pt at 2.93 Å |
| Pt10 | 1 | 4 Nb at 2.69–2.70 Å; 1 Pt at 3.12 Å; 1 Nb at 3.14 Å; 4 Sr at 3.29–3.34 Å |
| Pt11 | 1 | 4 Nb at 2.69–2.74 Å; 3 Pt at 3.06–3.23 Å; 4 Sr at 3.30–3.31 Å |
| Pt12 | 1 | 11 Nb at 2.74–3.22 Å; 2 Pt at 2.86–3.06 Å |

Its holes are made in a supercell of 72 atoms, in which a hole's images lie at least 9.3 Å away. It has no gap, so the electron stays in the cell, at the Fermi level.

A hole in Sr2's 1s shell, on a 4×4×2 mesh. The settings with the hole are below, and then the last cycles without it and with it.

```
ENCUT = 450
LREAL = Auto
NBANDS = 413
ISMEAR = 0
SIGMA = 0.1
METAGGA = R2SCAN
ICORELEVEL = 2
CLNT = 1
CLN = 1
CLL = 0
CLZ = 1
NELECT = 761.0

       N       E                     dE             d eps       ncg     rms          rms(c)
DAV:  14    -0.238135749530E+04    0.36511E-04   -0.13278E-03 23850   0.125E-01    0.186E-01
DAV:  15    -0.238135743306E+04    0.62237E-04   -0.37947E-04 15300   0.660E-02
   1 F= -.23813574E+04 E0= -.23812275E+04  d E =-.259943E+00
the core state eigenenergies are
   1-  1s -16008.2378  2s  -2175.1117  2p  -1936.3086  3s   -334.6128  3p   -256.2647
       3d   -126.5194

       N       E                     dE             d eps       ncg     rms          rms(c)
DAV:  15    -0.212307619690E+04   -0.16602E-03   -0.89179E-04 22635   0.767E-02    0.902E-02
DAV:  16    -0.212307620704E+04   -0.10141E-04   -0.15051E-04 12165   0.413E-02
   1 F= -.21230762E+04 E0= -.21229488E+04  d E =-.254893E+00
```

The transitions use 1140 bands on a 4×4×3 mesh, and are amplified 1e+07 times. These are VASP's rows round the strongest, with the energy in eV on its own scale and ε₂ along xx, yy and zz, cut of the off-diagonal columns, which aren't used:

```
  15951.304836787935      0.081090549083      0.049182750184      0.132861168396
  15951.329641444274      0.090272651005      0.044818325755      0.175668501238
  15951.354446100613      0.081452872006      0.041842571731      0.216181665527
  15951.379250756952      0.061536771299      0.041239206664      0.303396232676
  15951.404055413292      0.048879153159      0.046727640151      0.469064637567
  15951.428860069631      0.045881938816      0.054967432116      0.629509308406
  15951.453664725968      0.046917394377      0.062109944625      0.677908704138
  15951.478469382308      0.052514747014      0.073807120194      0.623307706070
  15951.503274038647      0.064739407216      0.094331449374      0.531286088140
  15951.528078694986      0.078733638747      0.114106966471      0.453192897734
  15951.552883351325      0.083467799166      0.119970673512      0.428796232884
  15951.577688007665      0.075807116216      0.113239989429      0.454620029942
  15951.602492664004      0.068906650344      0.109412838174      0.498071757489
```

In the strongest row the mean of xx, yy and zz is 0.262, so before any further broadening σ = 15951.5 eV × (0.262/1e+07) × 1342 Å³/(ħc = 1973.3 eV Å) = 0.0285 Mb, as 1 Å² is 100 Mb. The table's scale differs from the bands' by a constant, and on theirs that row is at 17.38 eV.

With the PAW file's arbitrary constant, the hole changes the energy by (-2122.949) − (-2381.227) = 258.279 eV, and the lowest empty level is at 6.641 eV, with the Fermi level at 6.636. So on the scale with that constant, which isn't the photon's energy, the transitions begin at 258.284 eV. This site stands for Sr1, Sr2, Sr3.

A hole in Sr4's 1s shell, on a 4×4×2 mesh. The settings with the hole are below, and then the last cycles without it and with it.

```
ENCUT = 450
LREAL = Auto
NBANDS = 413
ISMEAR = 0
SIGMA = 0.1
METAGGA = R2SCAN
ICORELEVEL = 2
CLNT = 1
CLN = 1
CLL = 0
CLZ = 1
NELECT = 761.0

       N       E                     dE             d eps       ncg     rms          rms(c)
DAV:  15    -0.238135655948E+04    0.79794E-04   -0.37373E-04 15180   0.720E-02    0.143E-01
DAV:  16    -0.238135655268E+04    0.67977E-05   -0.82440E-05 11295   0.351E-02
   1 F= -.23813566E+04 E0= -.23812266E+04  d E =-.259924E+00
the core state eigenenergies are
   1-  1s -16008.2988  2s  -2175.1732  2p  -1936.3701  3s   -334.6734  3p   -256.3252
       3d   -126.5800

       N       E                     dE             d eps       ncg     rms          rms(c)
DAV:  15    -0.212302149435E+04   -0.99028E-04   -0.50438E-04 18405   0.517E-02    0.480E-01
DAV:  16    -0.212302153699E+04   -0.42647E-04   -0.28767E-04 16050   0.482E-02
   1 F= -.21230215E+04 E0= -.21228953E+04  d E =-.252416E+00
```

The transitions use 1140 bands on a 4×4×3 mesh, and are amplified 1e+07 times. These are VASP's rows round the strongest, with the energy in eV on its own scale and ε₂ along xx, yy and zz, cut of the off-diagonal columns, which aren't used:

```
  15951.376565669503      0.059941882143      0.046035072533      0.350262400303
  15951.401369520545      0.049745352082      0.053344619444      0.498014159287
  15951.426173371587      0.050531892230      0.059485001084      0.589399314911
  15951.450977222628      0.056505242178      0.060447022172      0.619555465963
  15951.475781073670      0.065722513313      0.064996006450      0.636519128390
  15951.500584924712      0.078930644836      0.083209568794      0.637466497656
  15951.525388775754      0.088695075356      0.105724840130      0.614244165344
  15951.550192626795      0.085814782611      0.112764983988      0.606042855119
  15951.574996477837      0.073825150451      0.103634948362      0.619485146686
  15951.599800328879      0.063732583577      0.099130364266      0.595731380172
  15951.624604179920      0.059480061425      0.107155877227      0.510128135772
  15951.649408030962      0.056072679549      0.110570464866      0.404643471612
  15951.674211882004      0.050394696197      0.100906574365      0.332289985521
```

In the strongest row the mean of xx, yy and zz is 0.27, so before any further broadening σ = 15951.5 eV × (0.27/1e+07) × 1342 Å³/(ħc = 1973.3 eV Å) = 0.0292 Mb, as 1 Å² is 100 Mb. The table's scale differs from the bands' by a constant, and on theirs that row is at 17.45 eV.

With the PAW file's arbitrary constant, the hole changes the energy by (-2122.895) − (-2381.227) = 258.331 eV, and the lowest empty level is at 6.639 eV, with the Fermi level at 6.635. So on the scale with that constant, which isn't the photon's energy, the transitions begin at 258.335 eV. This site stands for Sr4.

A hole in Nb9's 1s shell, on a 4×4×2 mesh. The settings with the hole are below, and then the last cycles without it and with it.

```
ENCUT = 450
LREAL = Auto
NBANDS = 414
ISMEAR = 0
SIGMA = 0.1
NELECT = 763.0
METAGGA = R2SCAN
ICORELEVEL = 2
CLNT = 2
CLN = 1
CLL = 0
CLZ = 1

       N       E                     dE             d eps       ncg     rms          rms(c)
DAV:  15    -0.237805515305E+04    0.43210E-03   -0.24932E-03 25710   0.126E-01    0.251E-01
DAV:  16    -0.237805511826E+04    0.34783E-04   -0.57598E-04 16875   0.668E-02
   1 F= -.23780551E+04 E0= -.23779252E+04  d E =-.259776E+00
the core state eigenenergies are
   9-  1s -18889.1426  2s  -2653.8744  2p  -2373.9526  3s   -444.0091  3p   -351.2227
       3d   -199.2721

       N       E                     dE             d eps       ncg     rms          rms(c)
DAV:  21    -0.218046558727E+04   -0.86457E-04   -0.15403E-04 13860   0.291E-02    0.107E-01
DAV:  22    -0.218046558897E+04   -0.16972E-05   -0.27913E-05 10560   0.201E-02
   1 F= -.21804656E+04 E0= -.21803383E+04  d E =-.254528E+00
```

The transitions use 1140 bands on a 4×4×3 mesh, and are amplified 1e+07 times. These are VASP's rows round the strongest, with the energy in eV on its own scale and ε₂ along xx, yy and zz, cut of the off-diagonal columns, which aren't used:

```
  18828.669492567860      0.187835437121      0.114783186275      0.189371851602
  18828.694563229739      0.159574790685      0.112550016695      0.194711862101
  18828.719633891618      0.129630879640      0.117065051578      0.206044392730
  18828.744704553501      0.113022063225      0.132778349477      0.237203540250
  18828.769775215380      0.105474396475      0.168753981139      0.274236838437
  18828.794845877259      0.099149498580      0.209849258763      0.289671954262
  18828.819916539142      0.097297225235      0.221511362047      0.280568488672
  18828.844987201021      0.102652346083      0.196475241429      0.271464978511
  18828.870057862900      0.109307126992      0.164368702200      0.274064035574
  18828.895128524779      0.117130356999      0.154319434578      0.267455335929
  18828.920199186661      0.131857607117      0.170589379793      0.238418671950
  18828.945269848540      0.146216590897      0.193799323536      0.204504415969
  18828.970340510419      0.146178738329      0.197110516991      0.180500851323
```

In the strongest row the mean of xx, yy and zz is 0.2, so before any further broadening σ = 18828.8 eV × (0.2/1e+07) × 1342 Å³/(ħc = 1973.3 eV Å) = 0.0256 Mb, as 1 Å² is 100 Mb. The table's scale differs from the bands' by a constant, and on theirs that row is at 25.04 eV.

With the PAW file's arbitrary constant, the hole changes the energy by (-2180.338) − (-2377.925) = 197.587 eV, and the lowest empty level is at 6.662 eV, with the Fermi level at 6.659. So on the scale with that constant, which isn't the photon's energy, the transitions begin at 197.589 eV. This site stands for Nb2, Nb3, Nb5, Nb7, Nb8, Nb9, Nb12, Nb13, Nb15, Nb17, Nb18, Nb19.

A hole in Nb10's 1s shell, on a 4×4×2 mesh. The settings with the hole are below, and then the last cycles without it and with it.

```
ENCUT = 450
LREAL = Auto
NBANDS = 414
ISMEAR = 0
SIGMA = 0.1
NELECT = 763.0
METAGGA = R2SCAN
ICORELEVEL = 2
CLNT = 2
CLN = 1
CLL = 0
CLZ = 1

       N       E                     dE             d eps       ncg     rms          rms(c)
DAV:  15    -0.237803747092E+04    0.13677E-03   -0.18725E-03 26535   0.121E-01    0.255E-01
DAV:  16    -0.237803746010E+04    0.10821E-04   -0.32458E-04 15060   0.535E-02
   1 F= -.23780375E+04 E0= -.23779075E+04  d E =-.259904E+00
the core state eigenenergies are
   9-  1s -18888.5418  2s  -2653.2281  2p  -2373.3087  3s   -443.3762  3p   -350.5894
       3d   -198.6348

       N       E                     dE             d eps       ncg     rms          rms(c)
DAV:  28    -0.218090429862E+04    0.96861E-03   -0.32630E-03 25890   0.146E-01    0.837E-01
DAV:  29    -0.218090425803E+04    0.40591E-04   -0.64088E-04 19575   0.582E-02
   1 F= -.21809043E+04 E0= -.21807791E+04  d E =-.250326E+00
```

The transitions use 1140 bands on a 4×4×3 mesh, and are amplified 1e+07 times. These are VASP's rows round the strongest, with the energy in eV on its own scale and ε₂ along xx, yy and zz, cut of the off-diagonal columns, which aren't used:

```
  18827.797907678250      0.144930714010      0.108350013976      0.212032273270
  18827.822974787650      0.164918941964      0.118580355835      0.243083176803
  18827.848041897050      0.184732048765      0.118251404967      0.247227359699
  18827.873109006450      0.201357909653      0.102763173909      0.220313470911
  18827.898176115850      0.239928117714      0.078804166048      0.185454290628
  18827.923243225250      0.306393254758      0.059957365574      0.166705900421
  18827.948310334650      0.343990019362      0.053379718995      0.172905925044
  18827.973377444050      0.298338443145      0.057547392910      0.194298546364
  18827.998444553450      0.200945288131      0.065849164806      0.198893514324
  18828.023511662850      0.118495908838      0.070276954791      0.166483088992
  18828.048578772250      0.078545156017      0.069559943130      0.121639614820
  18828.073645881650      0.073009260358      0.068331148427      0.096105251982
  18828.098712991050      0.081308969458      0.067991703135      0.091781326324
```

In the strongest row the mean of xx, yy and zz is 0.19, so before any further broadening σ = 18827.9 eV × (0.19/1e+07) × 1342 Å³/(ħc = 1973.3 eV Å) = 0.0243 Mb, as 1 Å² is 100 Mb. The table's scale differs from the bands' by a constant, and on theirs that row is at 24.17 eV.

With the PAW file's arbitrary constant, the hole changes the energy by (-2180.779) − (-2377.908) = 197.128 eV, and the lowest empty level is at 6.670 eV, with the Fermi level at 6.666. So on the scale with that constant, which isn't the photon's energy, the transitions begin at 197.133 eV. This site stands for Nb1, Nb4, Nb6, Nb10, Nb11, Nb14, Nb16, Nb20.

## Nb3Pt, a competing phase

Within 0.02 Å its space group is Pm-3n, and its cell of 8 atoms has these vectors in Å, which fix x, y and z: a₁ = (5.1574, 0.0000, 0.0000); a₂ = (0.0000, 5.1574, 0.0000); a₃ = (0.0000, 0.0000, 5.1574). Each atom's number in VASP's tables for this cell (a supercell has its own), its site and its fractional coordinates are:

```
  1 Nb1   0.25000 0.00000 0.50000
  2 Nb1   0.75000 0.00000 0.50000
  3 Nb1   0.00000 0.50000 0.25000
  4 Nb1   0.00000 0.50000 0.75000
  5 Nb1   0.50000 0.75000 0.00000
  6 Nb1   0.50000 0.25000 0.00000
  7 Pt1   0.00000 0.00000 0.00000
  8 Pt1   0.50000 0.50000 0.50000
```

| Site | Atoms in the cell | Neighbours (within 1.2 times either atom's nearest, as they are or scaled by covalent radii, with no atom but hydrogen between; a cation among anions lists only those) |
| --- | --- | --- |
| Nb1 | 6 | 2 Nb at 2.58 Å; 4 Pt at 2.88 Å |
| Pt1 | 2 | 12 Nb at 2.88 Å |

Its holes are made in a supercell of 32 atoms, in which a hole's images lie at least 8.9 Å away. It has no gap, so the electron stays in the cell, at the Fermi level.

A hole in Nb1's 1s shell, on a 5×5×5 mesh. The settings with the hole are below, and then the last cycles without it and with it.

```
ENCUT = 450
LREAL = Auto
NBANDS = 188
ISMEAR = 0
SIGMA = 0.1
NELECT = 347.0
METAGGA = R2SCAN
ICORELEVEL = 2
CLNT = 1
CLN = 1
CLL = 0
CLZ = 1

       N       E                     dE             d eps       ncg     rms          rms(c)
DAV:  11    -0.102068469787E+04   -0.22253E-04   -0.60148E-04  8752   0.968E-02    0.124E-01
DAV:  12    -0.102068468552E+04    0.12352E-04   -0.13119E-04  5016   0.480E-02
   1 F= -.10206847E+04 E0= -.10205804E+04  d E =-.208501E+00
the core state eigenenergies are
   1-  1s -18888.7049  2s  -2653.4338  2p  -2373.5116  3s   -443.5834  3p   -350.7971
       3d   -198.8452

       N       E                     dE             d eps       ncg     rms          rms(c)
DAV:  30    -0.823145141906E+03    0.17468E-03   -0.57282E-04  8384   0.612E-02    0.170E+00
DAV:  31    -0.823145170998E+03   -0.29092E-04   -0.76988E-05  5480   0.293E-02
   1 F= -.82314517E+03 E0= -.82303543E+03  d E =-.219483E+00
```

The transitions use 540 bands on a 5×5×5 mesh, and are amplified 1e+07 times. These are VASP's rows round the strongest, with the energy in eV on its own scale and ε₂ along xx, yy and zz, cut of the off-diagonal columns, which aren't used:

```
  18824.276739211818      0.167866466944      0.714470053628      0.714470053628
  18824.301839265518      0.157374179373      0.642983797993      0.642983797993
  18824.326939319220      0.136972096843      0.643679662421      0.643679662421
  18824.352039372920      0.135266294442      0.715137815346      0.715137815346
  18824.377139426622      0.178387271764      0.869410992251      0.869410992251
  18824.402239480321      0.242790793243      1.067297713781      1.067297713781
  18824.427339534024      0.262738123461      1.151896404473      1.151896404473
  18824.452439587723      0.218465648760      1.056214797220      1.056214797220
  18824.477539641426      0.153265300437      0.883178169306      0.883178169306
  18824.502639695125      0.109149597003      0.691970939701      0.691970939701
  18824.527739748828      0.098948089930      0.494320277524      0.494320277524
  18824.552839802527      0.108975138164      0.347041459016      0.347041459016
  18824.577939856230      0.118853971417      0.321957141730      0.321957141730
```

In the strongest row the mean of xx, yy and zz is 0.856, so before any further broadening σ = 18824.4 eV × (0.856/1e+07) × 549 Å³/(ħc = 1973.3 eV Å) = 0.0448 Mb, as 1 Å² is 100 Mb. The table's scale differs from the bands' by a constant, and on theirs that row is at 20.65 eV.

With the PAW file's arbitrary constant, the hole changes the energy by (-823.035) − (-1020.580) = 197.545 eV, and the lowest empty level is at 7.026 eV, with the Fermi level at 7.024. So on the scale with that constant, which isn't the photon's energy, the transitions begin at 197.546 eV. This site stands for Nb1.

## NbPt, a competing phase

Within 0.02 Å its space group is P4/mmm, and its cell of 2 atoms has these vectors in Å, which fix x, y and z: a₁ = (2.7899, 0.0000, 0.0000); a₂ = (0.0000, 2.7899, 0.0000); a₃ = (0.0000, 0.0000, 4.1122). Each atom's number in VASP's tables for this cell (a supercell has its own), its site and its fractional coordinates are:

```
  1 Nb1   0.50000 0.50000 0.50000
  2 Pt1   0.00000 0.00000 0.00000
```

| Site | Atoms in the cell | Neighbours (within 1.2 times either atom's nearest, as they are or scaled by covalent radii, with no atom but hydrogen between; a cation among anions lists only those) |
| --- | --- | --- |
| Nb1 | 1 | 4 Nb at 2.79 Å; 8 Pt at 2.85 Å |
| Pt1 | 1 | 4 Pt at 2.79 Å; 8 Nb at 2.85 Å |

Its holes are made in a supercell of 34 atoms, in which a hole's images lie at least 8.7 Å away. It has no gap, so the electron stays in the cell, at the Fermi level.

A hole in Nb1's 1s shell, on a 4×5×4 mesh. The settings with the hole are below, and then the last cycles without it and with it.

```
ENCUT = 450
LREAL = Auto
NBANDS = 195
ISMEAR = 0
SIGMA = 0.1
NELECT = 360.0
METAGGA = R2SCAN
ICORELEVEL = 2
CLNT = 1
CLN = 1
CLL = 0
CLZ = 1

       N       E                     dE             d eps       ncg     rms          rms(c)
DAV:  13    -0.132036218222E+04    0.43572E-03   -0.14065E-03 28540   0.126E-01    0.215E-01
DAV:  14    -0.132036219791E+04   -0.15688E-04   -0.30433E-04 16770   0.486E-02
   1 F= -.13203622E+04 E0= -.13203106E+04  d E =-.103137E+00
the core state eigenenergies are
   1-  1s -18887.1128  2s  -2651.8394  2p  -2371.9178  3s   -441.9783  3p   -349.1918
       3d   -197.2406

       N       E                     dE             d eps       ncg     rms          rms(c)
DAV:  20    -0.112261032856E+04   -0.50036E-05   -0.10001E-03 22040   0.734E-02    0.719E-01
DAV:  21    -0.112261032793E+04    0.63624E-06   -0.16492E-04 16110   0.436E-02
   1 F= -.11226103E+04 E0= -.11225600E+04  d E =-.100627E+00
```

The transitions use 540 bands on a 5×5×5 mesh, and are amplified 1e+07 times. These are VASP's rows round the strongest, with the energy in eV on its own scale and ε₂ along xx, yy and zz, cut of the off-diagonal columns, which aren't used:

```
  18829.537068228659      0.248251447517      0.219021623171      0.212163998666
  18829.562172439120      0.263174178644      0.239609429532      0.244564152525
  18829.587276649578      0.291216117578      0.274732994503      0.287966385202
  18829.612380860035      0.330952778528      0.308453809942      0.331443818779
  18829.637485070492      0.372575414311      0.328129562889      0.382177396891
  18829.662589280953      0.399811427834      0.336652743352      0.431746227088
  18829.687693491411      0.413120003589      0.338783086312      0.454226663435
  18829.712797701868      0.420055031738      0.332263500776      0.436643774558
  18829.737901912329      0.416739559154      0.316896091265      0.386650458806
  18829.763006122786      0.414303479012      0.310285395360      0.328510464562
  18829.788110333244      0.419940148477      0.333572251773      0.289763771856
  18829.813214543701      0.407349281599      0.370453444052      0.281828424068
  18829.838318754162      0.353060132426      0.371517248833      0.295641926728
```

In the strongest row the mean of xx, yy and zz is 0.402, so before any further broadening σ = 18829.7 eV × (0.402/1e+07) × 544 Å³/(ħc = 1973.3 eV Å) = 0.0209 Mb, as 1 Å² is 100 Mb. The table's scale differs from the bands' by a constant, and on theirs that row is at 25.91 eV.

With the PAW file's arbitrary constant, the hole changes the energy by (-1122.560) − (-1320.311) = 197.751 eV, and the lowest empty level is at 8.788 eV, with the Fermi level at 8.774. So on the scale with that constant, which isn't the photon's energy, the transitions begin at 197.765 eV. This site stands for Nb1.

## Sr3Pt2, a competing phase

Within 0.02 Å its space group is R-3, and its cell of 15 atoms has these vectors in Å, which fix x, y and z: a₁ = (4.6410, 2.6795, 5.8786); a₂ = (-4.6410, 2.6795, 5.8786); a₃ = (0.0000, -5.3590, 5.8786). Each atom's number in VASP's tables for this cell (a supercell has its own), its site and its fractional coordinates are:

```
  1 Sr1   0.00000 0.00000 0.00000
  2 Sr2   0.79843 0.79843 0.79843
  3 Sr2   0.20157 0.20157 0.20157
  4 Sr3   0.84531 0.60695 0.32846
  5 Sr3   0.60696 0.32846 0.84531
  6 Sr3   0.32846 0.84531 0.60696
  7 Sr3   0.15469 0.39304 0.67154
  8 Sr3   0.39304 0.67153 0.15469
  9 Sr3   0.67153 0.15469 0.39304
 10 Pt1   0.58748 0.95864 0.15046
 11 Pt1   0.95864 0.15046 0.58748
 12 Pt1   0.15046 0.58748 0.95864
 13 Pt1   0.41252 0.04136 0.84954
 14 Pt1   0.04136 0.84954 0.41252
 15 Pt1   0.84954 0.41252 0.04136
```

| Site | Atoms in the cell | Neighbours (within 1.2 times either atom's nearest, as they are or scaled by covalent radii, with no atom but hydrogen between; a cation among anions lists only those) |
| --- | --- | --- |
| Sr1 | 1 | 6 Pt at 3.20 Å; 8 Sr at 3.55–3.65 Å |
| Sr2 | 2 | 6 Pt at 3.04–3.19 Å; 4 Sr at 3.55–3.72 Å; 6 Sr at 4.10–4.34 Å |
| Sr3 | 6 | 4 Pt at 3.11–3.17 Å; 1 Pt at 3.54 Å; 11 Sr at 3.65–4.34 Å |
| Pt1 | 6 | 1 Pt at 2.94 Å; 8 Sr at 3.04–3.54 Å |

Its holes are made in a supercell of 60 atoms, in which a hole's images lie at least 12.2 Å away. It has no gap, so the electron stays in the cell, at the Fermi level.

A hole in Sr1's 1s shell, on a 3×3×3 mesh. The settings with the hole are below, and then the last cycles without it and with it.

```
ENCUT = 450
LREAL = Auto
NBANDS = 327
ISMEAR = 0
SIGMA = 0.1
METAGGA = R2SCAN
ICORELEVEL = 2
CLNT = 1
CLN = 1
CLL = 0
CLZ = 1
NELECT = 601.0

       N       E                     dE             d eps       ncg     rms          rms(c)
DAV:   6    -0.183293843281E+04   -0.28272E-03   -0.31252E-03 12100   0.140E-01    0.113E-01
DAV:   7    -0.183293847673E+04   -0.43925E-04   -0.21757E-04  7020   0.355E-02
   1 F= -.18329385E+04 E0= -.18328828E+04  d E =-.111450E+00
the core state eigenenergies are
   1-  1s -16010.8887  2s  -2177.7596  2p  -1938.9573  3s   -337.2464  3p   -258.8980
       3d   -129.1530

       N       E                     dE             d eps       ncg     rms          rms(c)
DAV:  29    -0.157444027004E+04    0.30584E-03   -0.34398E-04  8540   0.365E-02    0.620E-01
DAV:  30    -0.157444026475E+04    0.52852E-05   -0.38705E-05  5170   0.132E-02
   1 F= -.15744403E+04 E0= -.15743882E+04  d E =-.104151E+00
```

The transitions use 1320 bands on a 4×4×3 mesh, and are amplified 1e+07 times. These are VASP's rows round the strongest, with the energy in eV on its own scale and ε₂ along xx, yy and zz, cut of the off-diagonal columns, which aren't used:

```
  15949.442636525311      0.132369539633      0.120175728467      0.261966395809
  15949.467474470530      0.110987573464      0.118883274069      0.251374753200
  15949.492312415749      0.112131243299      0.129067165100      0.254048611940
  15949.517150360969      0.138192270144      0.158307919247      0.294126596901
  15949.541988306188      0.175568186250      0.200001387870      0.353487283831
  15949.566826251408      0.209666231358      0.231110168141      0.393778036578
  15949.591664196627      0.235925130660      0.236161269509      0.402861108535
  15949.616502141846      0.257425609374      0.228358678162      0.378737281553
  15949.641340087066      0.264044291090      0.231957015448      0.318945495692
  15949.666178032285      0.240739527300      0.246226480704      0.248708662467
  15949.691015977503      0.204160727381      0.246500640686      0.205902646070
  15949.715853922724      0.186817257338      0.223972400719      0.192234408205
  15949.740691867943      0.199156733786      0.198921717438      0.183777335668
```

In the strongest row the mean of xx, yy and zz is 0.292, so before any further broadening σ = 15949.6 eV × (0.292/1e+07) × 1754 Å³/(ħc = 1973.3 eV Å) = 0.0414 Mb, as 1 Å² is 100 Mb. The table's scale differs from the bands' by a constant, and on theirs that row is at 15.52 eV.

With the PAW file's arbitrary constant, the hole changes the energy by (-1574.388) − (-1832.883) = 258.495 eV, and the lowest empty level is at 4.162 eV, with the Fermi level at 4.146. So on the scale with that constant, which isn't the photon's energy, the transitions begin at 258.510 eV. This site stands for Sr1, Sr2.

A hole in Sr3's 1s shell, on a 3×3×3 mesh. The settings with the hole are below, and then the last cycles without it and with it.

```
ENCUT = 450
LREAL = Auto
NBANDS = 327
ISMEAR = 0
SIGMA = 0.1
METAGGA = R2SCAN
ICORELEVEL = 2
CLNT = 1
CLN = 1
CLL = 0
CLZ = 1
NELECT = 601.0

       N       E                     dE             d eps       ncg     rms          rms(c)
DAV:   6    -0.183293222035E+04   -0.44243E-03   -0.19434E-03 11610   0.802E-02    0.120E-01
DAV:   7    -0.183293227499E+04   -0.54642E-04   -0.15171E-04  6580   0.228E-02
   1 F= -.18329323E+04 E0= -.18328766E+04  d E =-.111446E+00
the core state eigenenergies are
   1-  1s -16011.0786  2s  -2177.9482  2p  -1939.1467  3s   -337.4174  3p   -259.0689
       3d   -129.3245

       N       E                     dE             d eps       ncg     rms          rms(c)
DAV:  30    -0.157415799106E+04   -0.85122E-04   -0.21904E-05  5300   0.726E-03    0.510E-01
DAV:  31    -0.157415802697E+04   -0.35905E-04   -0.11144E-05  5040   0.512E-03
   1 F= -.15741580E+04 E0= -.15741060E+04  d E =-.103970E+00
```

The transitions use 1320 bands on a 4×4×3 mesh, and are amplified 1e+07 times. These are VASP's rows round the strongest, with the energy in eV on its own scale and ε₂ along xx, yy and zz, cut of the off-diagonal columns, which aren't used:

```
  15947.457837749425      0.186561548921      0.138385851783      0.156926373753
  15947.482679569295      0.180275885275      0.146522884382      0.154836387740
  15947.507521389165      0.178690446750      0.148746373583      0.154012038339
  15947.532363209035      0.191404766777      0.145603509580      0.171474899183
  15947.557205028907      0.221033666839      0.146674236446      0.203687805805
  15947.582046848776      0.249658626617      0.155881716401      0.224261845795
  15947.606888668646      0.254554355454      0.165455022026      0.217182298927
  15947.631730488516      0.236940656002      0.168663395154      0.199194705397
  15947.656572308386      0.216736376064      0.165588678770      0.193649519264
  15947.681414128258      0.203750236869      0.157513912032      0.198347901157
  15947.706255948127      0.192592343229      0.149056680229      0.198166930077
  15947.731097767997      0.181619604963      0.146637222952      0.189802024526
  15947.755939587867      0.173903497449      0.149307371304      0.175830737346
```

In the strongest row the mean of xx, yy and zz is 0.212, so before any further broadening σ = 15947.6 eV × (0.212/1e+07) × 1754 Å³/(ħc = 1973.3 eV Å) = 0.0301 Mb, as 1 Å² is 100 Mb. The table's scale differs from the bands' by a constant, and on theirs that row is at 13.54 eV.

With the PAW file's arbitrary constant, the hole changes the energy by (-1574.106) − (-1832.877) = 258.771 eV, and the lowest empty level is at 4.158 eV, with the Fermi level at 4.138. So on the scale with that constant, which isn't the photon's energy, the transitions begin at 258.791 eV. This site stands for Sr3.

## The spectra

Each is the mean over directions and sites, broadened by a Gaussian of 0.7 eV and a Lorentzian of 0.4 eV. Energies are counted from where the reference's curve first reaches half its greatest height. Two crystals' maxima need not be the same features. So the reference's whole curve is moved, in steps of 0.01 eV up to 4 either way, and scaled, until it fits the other best by least squares, leaving out the last 4 eV. The misfit is the root mean square of what is left, as a share of the curve's own, and the shift is given only where that is under 15%. Transitions are kept up to 20 eV above the lowest empty level, or until bands run out, so an edge with weak low states ends soon after its main peak. A charged cell's images would raise a tightly bound final state by their energy and lower a free one by as much, so they aren't corrected for. The error bar is the largest of the difference between two crystals' image energies, the fit's own uncertainty, taken as half the range of shifts whose misfit is within a tenth of the best, and the spectra's step of 0.05 eV. Pt's edge in SrNb5Pt3 wasn't calculated. In F1-1 these sites' edges stand in for their element's other sites: Sr2 and Sr4 (of 4 sites); Nb9 and Nb10 (of 20 sites). The transitions of Nb were kept only up to 20 eV above the lowest empty level. In other compounds a longer range often showed a further peak of a transition metal beyond such a curve's end, at times the highest, and could change its zero, misfit and shift. So those hold here only for the range that is drawn.

### Sr

The curves' zero, the half height of Sr3Pt2's, lies at 259.37 eV on the scale with the file's constant. The cross-sections are in Mb per atom.

| Energy (eV) | SrNb5Pt3 (F1) | Sr3Pt2 |
| --- | --- | --- |
| -4.10 | 0.0000772 | 0.000104 |
| -3.85 | 0.0000927 | 0.000119 |
| -3.60 | 0.00011 | 0.000137 |
| -3.35 | 0.000131 | 0.000158 |
| -3.10 | 0.000157 | 0.000184 |
| -2.85 | 0.000191 | 0.000215 |
| -2.60 | 0.000237 | 0.000256 |
| -2.35 | 0.000304 | 0.000311 |
| -2.10 | 0.000414 | 0.000388 |
| -1.85 | 0.000627 | 0.000504 |
| -1.60 | 0.00107 | 0.000701 |
| -1.35 | 0.00192 | 0.00108 |
| -1.10 | 0.00314 | 0.00182 |
| -0.85 | 0.00438 | 0.00317 |
| -0.60 | 0.00532 | 0.00523 |
| -0.35 | 0.00591 | 0.00782 |
| -0.10 | 0.00631 | 0.0106 |
| +0.15 | 0.00669 | 0.013 |
| +0.40 | 0.00725 | 0.0149 |
| +0.65 | 0.00786 | 0.0157 |
| +0.90 | 0.00822 | 0.0155 |
| +1.15 | 0.00845 | 0.014 |
| +1.40 | 0.00886 | 0.0114 |
| +1.65 | 0.00921 | 0.00853 |
| +1.90 | 0.00906 | 0.00631 |
| +2.15 | 0.00843 | 0.00493 |
| +2.40 | 0.00769 | 0.00414 |
| +2.65 | 0.00713 | 0.00362 |
| +2.90 | 0.00688 | 0.00322 |
| +3.15 | 0.00692 | 0.00299 |
| +3.40 | 0.0072 | 0.00303 |
| +3.65 | 0.00764 | 0.00332 |
| +3.90 | 0.0082 | 0.00373 |
| +4.15 | 0.00879 | 0.0041 |
| +4.40 | 0.00921 | 0.00438 |
| +4.65 | 0.00934 | 0.00466 |
| +4.90 | 0.00928 | 0.00501 |
| +5.15 | 0.00926 | 0.0054 |
| +5.40 | 0.00934 | 0.00579 |
| +5.65 | 0.00953 | 0.00622 |
| +5.90 | 0.00994 | 0.00674 |
| +6.15 | 0.0106 | 0.00737 |
| +6.40 | 0.0113 | 0.00806 |
| +6.65 | 0.0118 | 0.00867 |
| +6.90 | 0.0119 | 0.00917 |
| +7.15 | 0.0116 | 0.00966 |
| +7.40 | 0.0113 | 0.0103 |
| +7.65 | 0.0111 | 0.0114 |
| +7.90 | 0.0113 | 0.0127 |
| +8.15 | 0.0114 | 0.0143 |
| +8.40 | 0.0112 | 0.0161 |
| +8.65 | 0.0105 | 0.0178 |
| +8.90 | 0.00974 | 0.0191 |
| +9.15 | 0.0101 | 0.0198 |
| +9.40 | 0.012 | 0.0202 |
| +9.65 | 0.0149 | 0.0207 |
| +9.90 | 0.0172 | 0.0213 |
| +10.15 | 0.0184 | 0.022 |
| +10.40 | 0.0191 | 0.0221 |
| +10.65 | 0.0191 | 0.0214 |
| +10.90 | 0.0187 | 0.0199 |
| +11.15 | 0.018 | 0.0181 |
| +11.40 | 0.0172 | 0.0164 |
| +11.65 | 0.0167 | 0.015 |
| +11.90 | 0.0166 | 0.014 |
| +12.15 | 0.017 | 0.0134 |
| +12.40 | 0.0175 | 0.0135 |
| +12.65 | 0.0179 | 0.0139 |
| +12.90 | 0.0183 | 0.0144 |
| +13.15 | 0.0187 | 0.015 |
| +13.40 | 0.0188 | 0.0155 |
| +13.65 | 0.0187 | 0.0156 |
| +13.90 | 0.019 | 0.0153 |
| +14.15 | 0.0197 | 0.0148 |
| +14.40 | 0.0202 | 0.0146 |
| +14.65 | 0.0202 | 0.0143 |
| +14.90 | 0.0197 | 0.0141 |
| +15.15 | 0.019 | 0.0139 |
| +15.40 | 0.0181 | 0.0137 |
| +15.65 | 0.0171 | 0.0136 |
| +15.90 | 0.0164 | 0.0138 |
| +16.15 | 0.016 | 0.0142 |
| +16.40 | 0.0155 | 0.0148 |
| +16.65 | 0.0149 | 0.0153 |
| +16.90 | 0.0143 | 0.0155 |
| +17.15 | 0.0137 | 0.0154 |
| +17.40 | 0.0128 | 0.0151 |
| +17.65 | 0.0118 | 0.0147 |
| +17.90 |  | 0.0141 |

### Nb

The curves' zero, the half height of Nb3Pt's, lies at 209.44 eV on the scale with the file's constant. The cross-sections are in Mb per atom.

| Energy (eV) | SrNb5Pt3 (F1) | Nb3Pt | NbPt |
| --- | --- | --- | --- |
| -15.30 | 0.0000676 | 0.0000533 | 0.0000401 |
| -15.05 | 0.0000791 | 0.0000617 | 0.0000474 |
| -14.80 | 0.0000936 | 0.0000727 | 0.0000559 |
| -14.55 | 0.000112 | 0.0000862 | 0.0000664 |
| -14.30 | 0.000135 | 0.000103 | 0.0000792 |
| -14.05 | 0.000165 | 0.000124 | 0.0000945 |
| -13.80 | 0.000207 | 0.000154 | 0.000113 |
| -13.55 | 0.000269 | 0.000198 | 0.000137 |
| -13.30 | 0.000372 | 0.000259 | 0.000169 |
| -13.05 | 0.000567 | 0.000362 | 0.000214 |
| -12.80 | 0.000973 | 0.000559 | 0.000284 |
| -12.55 | 0.00175 | 0.000998 | 0.000412 |
| -12.30 | 0.00298 | 0.00193 | 0.000675 |
| -12.05 | 0.00449 | 0.00344 | 0.00119 |
| -11.80 | 0.00588 | 0.00502 | 0.00201 |
| -11.55 | 0.00679 | 0.00599 | 0.00301 |
| -11.30 | 0.00711 | 0.00626 | 0.00401 |
| -11.05 | 0.00693 | 0.00597 | 0.00489 |
| -10.80 | 0.00633 | 0.00526 | 0.00561 |
| -10.55 | 0.00553 | 0.00441 | 0.00612 |
| -10.30 | 0.00479 | 0.00378 | 0.0063 |
| -10.05 | 0.00427 | 0.00354 | 0.00604 |
| -9.80 | 0.00399 | 0.00346 | 0.00559 |
| -9.55 | 0.00393 | 0.00329 | 0.00529 |
| -9.30 | 0.00405 | 0.00316 | 0.00522 |
| -9.05 | 0.00426 | 0.00327 | 0.0053 |
| -8.80 | 0.00448 | 0.00348 | 0.0055 |
| -8.55 | 0.00467 | 0.00367 | 0.00565 |
| -8.30 | 0.00484 | 0.00411 | 0.00558 |
| -8.05 | 0.00496 | 0.00492 | 0.00535 |
| -7.80 | 0.00501 | 0.00563 | 0.00511 |
| -7.55 | 0.00498 | 0.0058 | 0.0049 |
| -7.30 | 0.00491 | 0.00573 | 0.00471 |
| -7.05 | 0.00486 | 0.0059 | 0.00457 |
| -6.80 | 0.00487 | 0.00634 | 0.00456 |
| -6.55 | 0.00499 | 0.00666 | 0.0046 |
| -6.30 | 0.00521 | 0.00649 | 0.0046 |
| -6.05 | 0.00549 | 0.00605 | 0.00461 |
| -5.80 | 0.00574 | 0.00575 | 0.00471 |
| -5.55 | 0.00592 | 0.00548 | 0.0049 |
| -5.30 | 0.006 | 0.00485 | 0.00511 |
| -5.05 | 0.00603 | 0.00401 | 0.00531 |
| -4.80 | 0.0061 | 0.00348 | 0.00551 |
| -4.55 | 0.00625 | 0.0034 | 0.00582 |
| -4.30 | 0.00651 | 0.00359 | 0.00626 |
| -4.05 | 0.00688 | 0.00379 | 0.00672 |
| -3.80 | 0.0073 | 0.00409 | 0.007 |
| -3.55 | 0.00771 | 0.00478 | 0.00704 |
| -3.30 | 0.00798 | 0.00571 | 0.00687 |
| -3.05 | 0.00797 | 0.00629 | 0.00667 |
| -2.80 | 0.00769 | 0.00631 | 0.00656 |
| -2.55 | 0.00731 | 0.0062 | 0.00655 |
| -2.30 | 0.00699 | 0.00638 | 0.00653 |
| -2.05 | 0.00678 | 0.00691 | 0.00644 |
| -1.80 | 0.00671 | 0.00764 | 0.00636 |
| -1.55 | 0.00677 | 0.00835 | 0.00643 |
| -1.30 | 0.007 | 0.00873 | 0.00686 |
| -1.05 | 0.00741 | 0.00869 | 0.00765 |
| -0.80 | 0.00801 | 0.00863 | 0.00851 |
| -0.55 | 0.00875 | 0.00903 | 0.00922 |
| -0.30 | 0.00957 | 0.0101 | 0.00996 |
| -0.05 | 0.0104 | 0.0119 | 0.0108 |
| +0.20 | 0.0112 | 0.014 | 0.0115 |
| +0.45 | 0.0121 | 0.016 | 0.0122 |
| +0.70 | 0.0133 | 0.0176 | 0.0129 |
| +0.95 | 0.0146 | 0.0192 | 0.0139 |
| +1.20 | 0.0157 | 0.0212 | 0.0148 |
| +1.45 | 0.0168 | 0.0231 | 0.0154 |
| +1.70 | 0.0177 | 0.0239 | 0.0155 |
| +1.95 | 0.0182 | 0.0235 | 0.0152 |
| +2.20 | 0.018 | 0.0224 | 0.0149 |
| +2.45 | 0.0172 | 0.0209 | 0.0145 |
| +2.70 | 0.0163 | 0.0194 | 0.0143 |
| +2.95 | 0.0156 | 0.0184 | 0.0145 |
| +3.20 | 0.0154 | 0.0185 | 0.015 |
| +3.45 | 0.0156 | 0.0187 | 0.0155 |
| +3.70 | 0.0157 | 0.0181 | 0.0155 |
| +3.95 | 0.0156 | 0.0164 | 0.0153 |
| +4.20 | 0.0155 | 0.0146 | 0.0153 |
| +4.45 | 0.0156 | 0.0133 | 0.0154 |
| +4.70 | 0.0156 | 0.0127 | 0.0156 |
| +4.95 | 0.0155 | 0.0126 | 0.0158 |
| +5.20 | 0.0153 | 0.0127 | 0.0158 |
| +5.45 | 0.015 | 0.0126 | 0.0158 |
| +5.70 | 0.0145 | 0.0118 | 0.0156 |
| +5.95 | 0.0143 | 0.01 | 0.0152 |
| +6.20 | 0.0143 | 0.00821 | 0.0146 |
| +6.45 | 0.0143 | 0.00695 | 0.0138 |
| +6.70 |  | 0.00632 | 0.0127 |
| +6.95 |  | 0.00618 | 0.0117 |
| +7.20 |  |  | 0.0112 |

| Element | Phase | Reference | Up to five most prominent maxima, in eV (height in Mb) | Misfit to the reference (%) | Shift that aligns them (eV) |
| --- | --- | --- | --- | --- | --- |
| Sr | SrNb5Pt3 (F1) | Sr3Pt2 | +1.7 (0.00923), +6.9 (0.012), +10.5 (0.0192), +14.5 (0.0203) | 31.9 | shapes differ |
| Sr | Sr3Pt2 | Sr3Pt2 | +0.8 (0.0158), +10.3 (0.0222), +13.6 (0.0156), +16.9 (0.0155) | the reference |  |
| Nb | SrNb5Pt3 (F1) | Nb3Pt | -11.2 (0.00711), -3.2 (0.00801), +2.0 (0.0182) | 20.0 | shapes differ |
| Nb | Nb3Pt | Nb3Pt | -11.3 (0.00626), -6.5 (0.00666), +1.7 (0.0239) | the reference |  |
| Nb | NbPt | Nb3Pt | -10.3 (0.0063), -3.7 (0.00705), +1.6 (0.0155), +5.2 (0.0158) | 24.3 | shapes differ |

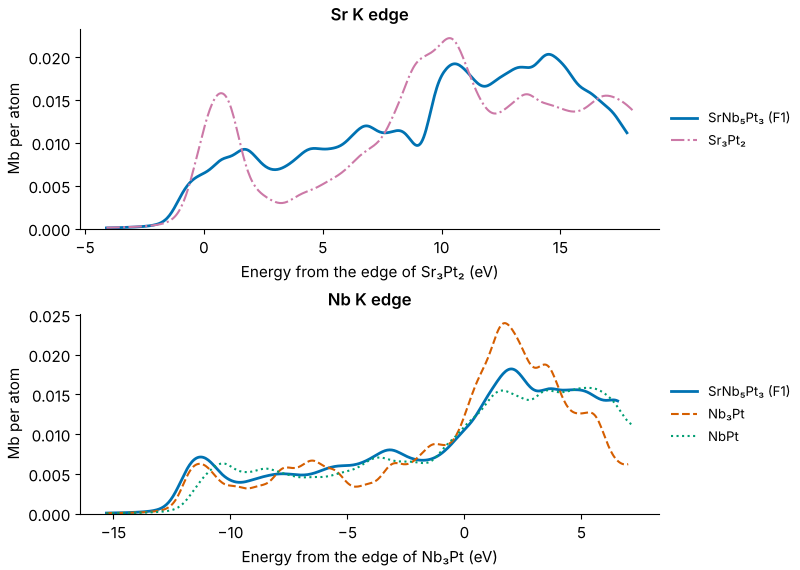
The K edges of a powder of SrNb5Pt3 (F1) and of its competing phases, with a whole core hole, in r²SCAN. Lines are broadened by a Gaussian of 0.7 eV and a Lorentzian of 0.4 eV. The hole's lifetime isn't included, and would blur a heavy element's edge much more.

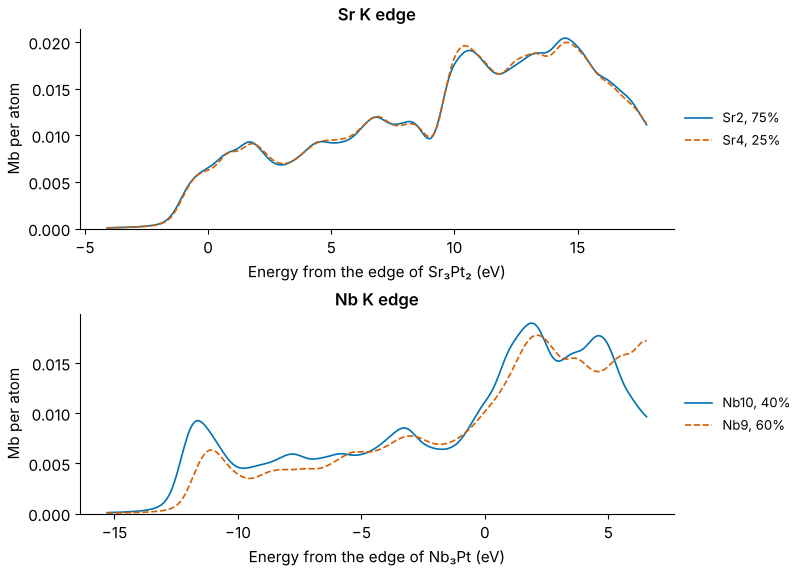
The K edges of single sites of SrNb5Pt3 (F1-1), each with the share of the element's atoms that it stands for.

## Wall times

Each is the whole time from the start to the converged result. Like runs can differ several times over from one machine to another.

```
VASP, r²SCAN, ground state, a hole in Sr2's 1s and its K edge, SrNb5Pt3 (F1-1), 72 atoms, 450 eV, 4×4×2 k-points, then 1140 bands on 4×4×3: 46.8 min on 60 virtual CPU cores (AMD EPYC)
VASP, r²SCAN, ground state, a hole in Sr4's 1s and its K edge, SrNb5Pt3 (F1-1), 72 atoms, 450 eV, 4×4×2 k-points, then 1140 bands on 4×4×3: 88.0 min on 60 virtual CPU cores (AMD EPYC)
VASP, r²SCAN, ground state, a hole in Nb9's 1s and its K edge, SrNb5Pt3 (F1-1), 72 atoms, 450 eV, 4×4×2 k-points, then 1140 bands on 4×4×3: 54.3 min on 60 virtual CPU cores (AMD EPYC)
VASP, r²SCAN, ground state, a hole in Nb10's 1s and its K edge, SrNb5Pt3 (F1-1), 72 atoms, 450 eV, 4×4×2 k-points, then 1140 bands on 4×4×3: 84.3 min on 60 virtual CPU cores (AMD EPYC)
VASP, r²SCAN, ground state, a hole in Nb1's 1s and its K edge, Nb3Pt, 32 atoms, 450 eV, 5×5×5 k-points, then 540 bands on 5×5×5: 9.2 min on 60 virtual CPU cores (AMD EPYC)
VASP, r²SCAN, ground state, a hole in Nb1's 1s and its K edge, NbPt, 34 atoms, 450 eV, 4×5×4 k-points, then 540 bands on 5×5×5: 41.7 min on 60 virtual CPU cores (AMD EPYC)
VASP, r²SCAN, ground state, a hole in Sr1's 1s and its K edge, Sr3Pt2, 60 atoms, 450 eV, 3×3×3 k-points, then 1320 bands on 4×4×3: 141.0 min on 60 virtual CPU cores (AMD EPYC)
VASP, r²SCAN, ground state, a hole in Sr3's 1s and its K edge, Sr3Pt2, 60 atoms, 450 eV, 3×3×3 k-points, then 1320 bands on 4×4×3: 61.7 min on 60 virtual CPU cores (AMD EPYC)
```

Further known sources of error: forms, sites, paths or phases that the search missed.
